# The orderings of NaZn2AsSe on framework F3

The nominal charges in NaZn2AsSe are Na +1, Zn +2, As -3 and Se -2. This lists ways in which its elements can be arranged on one framework, each relaxed, atoms and cell together. These energies come from a learned interatomic potential, not from DFT, and are for static structures at zero pressure.

Framework F3 was taken from state S129. In its cell of 60 atoms, As and Se share sites, which gives 2704156 arrangements. With the shared sites taken as alike it has space group P3m1, and 18 symmetry operations map the cell on itself. 857 distinct ones were relaxed. A lattice cluster expansion proposed most of them, by importance sampling, but every energy is the potential's own. In 153 the atoms left the framework as they relaxed.

The mean cell, in Å and degrees: a 7.118, b 7.125, c 28.971, α 89.9, β 90.0, γ 60.2
Its other atoms, in fractional coordinates:
Na 0.679 0.995 0.589
Na 0.665 0.333 0.842
Na 0.662 0.333 0.093
Na 0.655 0.332 0.338
Na 0.341 0.657 0.589
Na 0.320 0.014 0.842
Na 0.334 0.000 0.093
Na 0.340 0.996 0.338
Na 0.009 0.328 0.589
Na 0.001 0.669 0.842
Na 0.995 0.672 0.093
Na 0.996 0.678 0.339
Zn 0.995 0.002 0.001
Zn 0.995 0.006 0.752
Zn 0.665 0.997 0.931
Zn 0.674 0.322 0.669
Zn 0.010 0.995 0.502
Zn 0.999 0.006 0.251
Zn 0.664 0.002 0.420
Zn 0.662 0.003 0.182
Zn 0.663 0.671 0.001
Zn 0.661 0.674 0.760
Zn 0.334 0.673 0.930
Zn 0.354 0.985 0.670
Zn 0.676 0.662 0.501
Zn 0.669 0.662 0.251
Zn 0.335 0.660 0.418
Zn 0.331 0.666 0.182
Zn 0.332 0.333 0.002
Zn 0.330 0.338 0.750
Zn 0.989 0.341 0.934
Zn 0.013 0.657 0.670
Zn 0.338 0.327 0.500
Zn 0.325 0.336 0.250
Zn 0.997 0.333 0.410
Zn 0.999 0.335 0.180
The shared sites:
1 0.661 0.006 0.777
2 0.675 0.327 0.526
3 0.996 0.003 0.911
4 0.012 0.992 0.661
5 0.665 0.001 0.276
6 0.664 0.002 0.028
7 0.996 0.004 0.409
8 0.999 0.002 0.161
9 0.328 0.672 0.778
10 0.344 0.993 0.528
11 0.662 0.671 0.909
12 0.677 0.659 0.659
13 0.332 0.668 0.277
14 0.330 0.669 0.028
15 0.663 0.667 0.410
16 0.665 0.666 0.160
17 0.994 0.341 0.777
18 0.009 0.662 0.526
19 0.330 0.337 0.912
20 0.342 0.326 0.661
21 0.998 0.335 0.280
22 0.996 0.336 0.028
23 0.329 0.332 0.410
24 0.329 0.335 0.160

Each line gives the elements on the shared sites in that order, the space group before relaxing if it isn't P1, the number of arrangements that symmetry makes the same as this one, the relaxed volume in Å³/atom, and the energy in meV per atom above the lowest state of NaZn2AsSe that the search found. These are the 100 lowest of the 857, in no order.

Se Se As As As Se As Se Se Se As As Se Se As As Se Se As As As Se As Se, Cm, ×9, 21.34, +6.8
Se Se Se As Se As As As Se Se Se As Se Se As As Se Se Se As As As As As, P3, ×6, 21.41, +18.3
Se Se As As Se Se As As As Se As Se As Se As Se Se Se As As As Se As Se, ×18, 21.35, +19.3
Se Se As As Se Se As As Se Se Se As Se Se As Se Se Se As As As As As As, Cm, ×9, 21.29, +8.0
Se Se Se As Se As As As Se Se Se As Se As As Se Se Se As As As Se As As, ×18, 21.28, +7.8
Se As Se As Se Se Se Se Se As As As As As Se Se Se As Se As As As Se As, ×18, 21.28, +8.6
Se As As Se As Se As Se Se Se Se As As Se As Se Se Se As As As As As Se, ×18, 21.21, +16.2
As Se As Se As Se As Se As Se As Se As Se As Se As Se As Se As Se As Se, P3m1, ×1, 21.37, +7.0
Se Se Se As As As As As Se Se Se As Se Se As As Se Se Se As As As As Se, Cm, ×9, 21.39, +18.6
Se As As As As Se Se Se Se As As As As Se Se Se Se As As As As Se Se Se, P3m1, ×1, 21.30, +7.1
Se Se As As Se Se As As As Se As As Se Se As Se Se Se As Se As Se As As, ×18, 21.36, +19.5
Se As Se As Se As Se As Se As Se As Se As Se As Se As As As Se Se Se As, Cm, ×9, 21.32, +7.5, left the framework
As As As Se Se Se Se As As As As Se Se Se Se As As As As Se Se Se Se As, P3m1, ×1, 21.36, +5.7, left the framework
Se As As As Se Se Se As Se As Se As Se Se Se As Se As As As Se As Se As, Cm, ×9, 21.32, +7.6
Se Se Se As Se As As As Se Se Se As Se As Se As Se Se Se As As As As As, Cm, ×9, 21.27, +16.0
Se Se As As Se Se As As Se Se As As Se Se As As Se Se As As Se Se As As, P3m1, ×1, 21.41, +6.0
Se As As As As Se Se As Se As As As As Se Se Se Se As As As Se Se Se Se, Cm, ×9, 21.33, +7.7
Se Se Se As As As As As Se Se Se As As As As Se Se Se As As Se Se As Se, ×18, 21.27, +7.5
Se Se As As Se Se As As Se Se Se As Se As Se As Se Se As As As Se As As, ×18, 21.24, +17.3
Se Se As As Se Se As As Se Se Se As As As As As Se Se Se As Se Se As As, Cm, ×9, 21.37, +18.8
Se Se Se As Se As As As Se Se Se As As Se As As Se Se Se As Se As As As, P31m, ×3, 21.41, +18.4
Se Se Se As As As As Se Se Se As As As Se As Se Se As Se As As As Se Se, ×18, 21.32, +19.2
Se Se Se As As As As Se Se Se Se As Se As As Se Se Se Se As As As As As, Cm, ×9, 21.31, +6.6
Se Se As As As Se As As Se As As As Se Se As Se Se Se As As As Se Se Se, ×18, 21.36, +19.5
Se Se As As Se As As As Se Se As As Se Se As As Se Se Se As Se Se As As, Cm, ×9, 21.35, +7.0
Se Se Se As Se As Se As Se Se Se As Se As As As Se As Se As Se As As As, Cm, ×9, 21.38, +18.3
As Se As Se Se Se As As Se Se As As Se Se As As Se Se As As Se Se As As, Cm, ×9, 21.43, +18.7
Se As Se As Se As Se Se Se As As As Se Se Se As Se As As As As Se Se As, ×18, 21.28, +8.6
As Se Se Se As Se As Se As Se As Se Se As As As As Se As Se As Se As Se, ×18, 21.28, +9.0
As Se Se Se Se Se As As As Se As Se As Se As As As Se As Se Se As As Se, ×18, 21.28, +8.8
Se Se As As As Se As Se Se Se As As As Se As Se Se Se Se As As As As Se, Cm, ×9, 21.33, +6.7
As Se Se Se As As As Se As Se Se Se As As As Se As Se Se Se As As As Se, P3m1, ×1, 21.39, +7.2
Se As Se As As As Se Se Se As Se As As As Se Se Se As Se As As As Se Se, P3m1, ×1, 21.38, +6.7
Se Se Se As As As Se Se Se As Se As As As As Se Se Se Se As Se As As As, ×18, 21.31, +19.3
Se As As As As Se Se As Se As Se As Se Se Se Se As As As As As Se Se Se, ×18, 21.23, +17.0, left the framework
As Se As Se Se Se As As As Se As Se As Se As As As Se As Se Se Se As Se, Cm, ×9, 21.33, +7.7
Se Se Se As Se As As As Se Se Se As As As As As Se Se As As Se Se As Se, ×18, 21.28, +7.8
Se Se As As As Se As As Se Se As As Se Se As Se Se Se As As Se Se As As, Cm, ×9, 21.34, +6.8
Se As As As As Se Se Se Se As As As As Se As Se Se Se As As As Se Se Se, Cm, ×9, 21.33, +19.4
Se Se As As As Se Se Se Se As As As Se Se As As Se Se As As As Se As Se, ×18, 21.36, +19.5
As As As Se As Se As Se As Se As Se Se Se Se As As As As Se As Se Se Se, ×18, 21.34, +19.5, left the framework
Se Se Se As As Se As Se Se Se Se Se Se As As Se Se As As As As As As As, ×18, 21.16, +17.5
Se Se As As As Se As Se Se Se Se As As As As Se Se Se Se As As Se As As, ×18, 21.41, +19.1
Se Se As As Se As As As Se Se Se As Se As As As Se Se Se As Se Se As As, Cm, ×9, 21.35, +6.7
Se As Se As Se As Se As Se As Se As As As Se Se Se As Se As Se As Se As, Cm, ×9, 21.31, +7.5
Se Se As As Se Se As As Se Se As As As As As Se Se Se Se As As Se As Se, ×18, 21.28, +7.9
Se Se As As As As As Se Se Se As As Se Se As Se Se Se Se As As Se As As, ×18, 21.28, +7.8
Se As As As Se Se Se As Se As As As Se Se Se As Se As As As As Se Se Se, Cm, ×9, 21.32, +7.5
As Se Se Se As As As As As Se Se Se As As As Se As Se Se Se Se As As Se, Cm, ×9, 21.33, +8.0
Se Se Se As As Se As Se Se Se Se As As As As Se Se Se Se As As As As As, Cm, ×9, 21.28, +13.8
Se Se As As Se Se Se As Se As As As Se Se As As Se Se As As Se Se As As, Cm, ×9, 21.43, +18.7
Se Se Se As Se As As As Se Se Se As Se As As As Se Se Se As Se As As As, P3m1, ×1, 21.38, +5.6
Se Se Se As As Se As As Se Se Se As Se As As As Se Se As As Se As As Se, Cm, ×9, 21.28, +7.8
Se Se Se As As Se As Se Se Se As As Se Se As Se Se Se As As As As As As, ×18, 21.28, +7.9
Se Se Se As As As As Se Se As Se As As As Se Se Se Se Se As As As As Se, Cm, ×9, 21.36, +18.3
Se Se As As As Se As Se Se Se As As As Se As Se Se Se As As As Se As Se, P3m1, ×1, 21.38, +5.8
As Se As Se As Se As Se As Se Se Se As Se As Se As Se As Se As As As Se, Cm, ×9, 21.33, +8.0
Se As Se As As As Se Se Se As Se As As As Se Se Se As As As As Se Se Se, Cm, ×9, 21.32, +7.5, left the framework
Se Se Se As Se As As As Se Se Se As As As As Se Se As Se As As As Se Se, ×18, 21.32, +19.3
As Se As Se Se Se As As As Se Se Se Se Se As Se As Se As Se As As As As, Cm, ×9, 21.28, +8.9
Se Se Se As As As As Se Se Se Se As Se As As As Se Se Se As Se As As As, Cm, ×9, 21.32, +6.7
Se Se As As As As Se Se Se As Se As As As As Se Se Se Se As As Se As Se, ×18, 21.31, +19.2
Se Se As As As Se As As Se Se As As Se Se As Se Se Se Se As Se As As As, ×18, 21.28, +7.9
Se As As As As Se Se Se As As As Se As Se Se Se As As As Se As Se Se Se, Cm, ×9, 21.33, +19.2, left the framework
As As As Se Se Se Se As As As As Se Se Se Se As As Se As Se Se Se As As, Cm, ×9, 21.35, +19.3, left the framework
Se Se As As As As As Se Se As Se As As Se As Se Se Se Se As As As Se Se, ×18, 21.32, +19.2
As Se As As As Se As Se Se Se Se As As Se As Se Se Se As Se As As As Se, ×18, 21.33, +19.4
Se Se Se As Se As As Se Se Se Se As As As As As Se Se As As Se Se As As, ×18, 21.28, +7.8
Se Se Se As Se As As As Se Se As As As Se As Se Se Se As As As Se As Se, Cm, ×9, 21.28, +7.8
Se As Se As Se As As As Se As Se As Se As Se As Se Se Se As Se As Se As, Cm, ×9, 21.32, +19.3
Se Se As As Se Se As As Se Se Se As As As As Se Se As As Se As Se As Se, ×18, 21.16, +17.5
Se As Se As Se As Se As Se As Se As As As Se Se Se As Se As As As Se Se, Cm, ×9, 21.32, +7.6
As Se As Se As As As Se As Se As Se As Se As As As Se Se Se Se Se As Se, ×18, 21.29, +9.1
Se Se As Se As Se As Se As Se As As As Se As Se Se Se As As As Se As Se, Cm, ×9, 21.38, +18.3
Se As Se As As Se Se As Se As As As Se As Se As Se As Se As Se As Se Se, ×18, 21.27, +8.6
Se Se As As As Se As Se Se Se As As As Se Se As Se Se As As Se Se As As, ×18, 21.18, +18.9
Se As As As Se Se Se As Se As As As Se Se Se As Se As As As Se Se Se As, P3m1, ×1, 21.38, +6.7
Se Se Se As Se As As As Se Se Se As Se Se As As Se Se As As As Se As As, ×18, 21.38, +18.9
Se Se Se As Se Se As As Se Se Se As Se As As Se Se Se As As As As As As, ×18, 21.29, +7.8
Se Se As As As Se Se Se Se Se As As As Se As Se Se As As As As Se As Se, Cm, ×9, 21.39, +18.6
Se Se As As As Se Se As Se As As As Se Se As Se Se Se As As As Se As Se, ×18, 21.36, +19.5
Se As As As Se Se Se Se Se As Se As As As As Se Se As As As As Se Se Se, ×18, 21.23, +16.9, left the framework
Se Se As As Se As As As Se Se As As As Se As As Se Se Se As Se Se As Se, ×18, 21.29, +8.0
Se Se Se As As As As Se Se Se Se As As As As Se Se Se Se As As As As Se, P3m1, ×1, 21.36, +5.7
Se Se As As As As As As Se Se As Se As Se As Se Se As Se As Se Se As Se, ×18, 21.17, +17.5
Se Se Se As As As As Se As Se As As As As As Se Se Se Se Se As Se As Se, ×18, 21.32, +19.4
Se Se As As As Se As Se As Se As As As Se As Se Se Se As Se Se Se As As, ×18, 21.36, +19.4
Se Se Se As As As As Se Se Se Se As As Se As Se Se Se As As As As As Se, Cm, ×9, 21.32, +6.4
Se Se As As Se Se As Se As Se As Se As Se As Se Se Se As As As Se As As, ×18, 21.35, +19.3
Se As Se As As As Se As Se As As As As Se Se Se Se As As As Se Se Se Se, ×18, 21.27, +8.6
Se Se As As As Se As Se Se As As As Se As As Se Se Se Se Se As Se As As, Cm, ×9, 21.16, +17.4
Se As Se As Se As Se As Se As Se As Se Se Se As As As As As As Se Se Se, ×18, 21.20, +17.6, left the framework
Se Se Se As Se As As As As Se Se As Se As As As Se Se Se Se Se As As As, Cm, ×9, 21.39, +18.6
Se Se Se Se As As As Se As Se Se As As As As Se Se Se Se As As As As Se, Cm, ×9, 21.36, +18.6
Se As Se As Se As Se As Se As Se As Se As Se As Se As Se As Se As Se As, P3m1, ×1, 21.36, +6.4, left the framework
Se Se Se As Se As As As Se Se Se As Se As As As Se As Se Se Se As As As, Cm, ×9, 21.26, +15.8
Se Se Se As As Se As Se Se Se As Se As Se As Se Se As As As As As As Se, ×18, 21.21, +16.2
Se Se Se Se As As As Se Se As Se As As As As Se Se Se Se As As As As Se, Cm, ×9, 21.27, +15.8
As Se As Se As Se As Se As Se As Se Se Se As Se As Se As Se As Se As As, Cm, ×9, 21.34, +8.0
Se Se As As Se Se As As Se Se As As As Se As Se Se As As Se As Se As Se, ×18, 21.21, +16.5

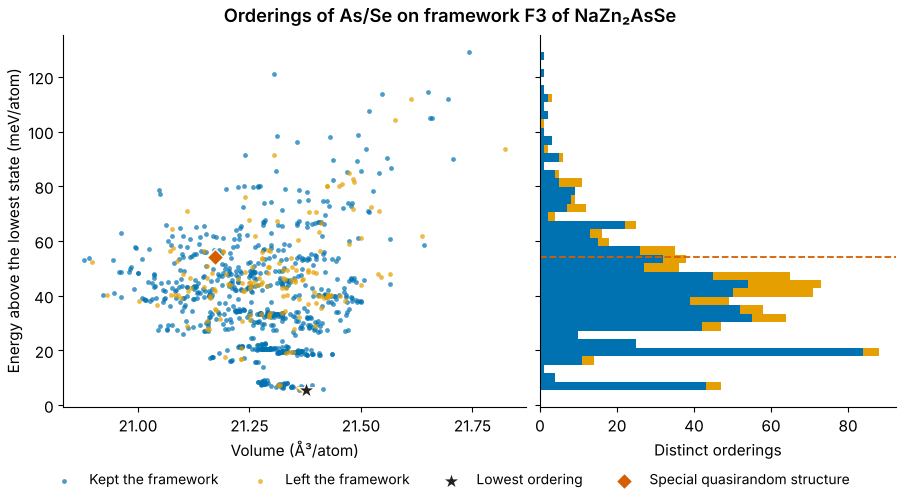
A sample of 857 orderings of As/Se in the 60-atom cell of framework F3, weighted towards low energies, lies from +5.6 to +129.2 meV/atom once relaxed. The special quasirandom structure lies at +54.2. In 153 the atoms left the framework.
